# Thermal conductivity of the lattice: TaVAu2O6, polymorph F2

The DFT runs are in VASP (r²SCAN+rVV10).

The nominal charges in TaVAu2O6 are Ta +5, V +5, Au +1 and O -2.

The phonons here are calculated in the learned interatomic potential that was used for the structure search.

Phonons carry heat in two ways. Each mode travels as a particle until it is scattered, which gives κ = Σ c·v·v·τ/V from its heat capacity c, group velocity v and lifetime τ. Where branches lie closer together than their widths, heat also passes between them like a wave. That second part, the coherence, comes from the terms of the Green–Kubo formula that join two different branches at one wave vector, each weighted by a Lorentzian of their difference in frequency with the sum of their widths. It is negligible in simple crystals, but its share grows with temperature, and it can dominate in large or soft cells. Both need the modes' widths, and so the cubic part of the energy.

Polymorph F2's values are those of ordering F2-1 (C2/m, 20 atoms) alone. It stands for 100% of the weight at 300 K, which is its own and that of any other orderings that weren't calculated and are assigned to it. It is periodic, so disorder among the sites isn't included.

## Polymorph F2

The structure (20 atoms in the primitive cell) is at rest in the potential, and its harmonic constants come from a supercell of 2680 atoms.

### How anharmonic it is

Six supercells were drawn at each temperature from the harmonic phonons' own distribution of displacements, with zero-point motion and without modes under 0.3 THz. The measure is the rms of the force that the harmonic constants miss, over the rms of the whole force. The test's supercell is smaller than the phonons', and has harmonic constants of its own. Perturbation theory is taken here to be rough where that passes 0.4.

| T (K) | All atoms | O | V | Ta | Au |
| --- | --- | --- | --- | --- | --- |
| 100 | 0.166 | 0.158 | 0.167 | 0.191 | 0.179 |
| 300 | 0.205 | 0.196 | 0.181 | 0.256 | 0.219 |
| 600 | 0.276 | 0.268 | 0.257 | 0.301 | 0.311 |

### Third-order force constants

Each atom of the primitive cell was moved by ±0.03 Å along each axis, together with each atom within 5.21 Å of it, in a supercell of 120 atoms. That took 32,400 supercells. From the force F on a third atom, Φ = −[F(+,+) − F(+,−) − F(−,+) + F(−,−)]/(4h²), where h is the step. The constants were kept for the 20,822 ordered sets of three atoms, the first in the primitive cell, that all lie within that range of one another. They should not depend on the order of the three, and averaging over the orders changed them by 0.27%. They should also sum to zero over any one atom, since moving the whole crystal costs nothing. The cut-off breaks that rule slightly, and restoring it changed them by 1.44%.

### Widths

A mode decays into two others, or merges with one, at a rate given by the golden rule, and its width is that rate over 2π. The sum runs over a mesh of 432 wave vectors, of which 126 are distinct, with tetrahedra for the conservation of energy. Natural isotopes add a width that doesn't depend on temperature. Widths here are full widths in THz, and a lifetime is τ = 1/(2π × width). These are the optical modes at Γ. The rule fails for a mode that is wider than its frequency, and overstates the isotopes' width in a flat branch. No separate long-range electric term is added to the phonons, so the splitting of longitudinal from transverse optical modes is missing at Γ and rough near it.

| Mode | THz | Width at 100 K | 300 K | 600 K | From isotopes | Lifetime at 300 K (ps) |
| --- | --- | --- | --- | --- | --- | --- |
| 4 | 1.69 | 0.0013 | 0.0063 | 0.0136 | 0.0000 | 25.4 |
| 5 | 1.79 | 0.0051 | 0.0186 | 0.0383 | 0.0000 | 8.54 |
| 6 | 2.11 | 0.0026 | 0.0121 | 0.0258 | 0.0000 | 13.1 |
| 7 | 2.17 | 0.0042 | 0.0149 | 0.0304 | 0.0000 | 10.7 |
| 8 | 2.24 | 0.0038 | 0.0137 | 0.0282 | 0.0000 | 11.6 |
| 9 | 2.67 | 0.0020 | 0.0097 | 0.0209 | 0.0000 | 16.4 |
| 10 | 2.80 | 0.0029 | 0.0158 | 0.0350 | 0.0000 | 10.1 |
| 11 | 3.08 | 0.0069 | 0.0329 | 0.0709 | 0.0000 | 4.84 |
| 12 | 3.12 | 0.0094 | 0.0305 | 0.0618 | 0.0000 | 5.22 |
| 13 | 3.45 | 0.0092 | 0.0339 | 0.0705 | 0.0000 | 4.69 |
| 14 | 3.70 | 0.0292 | 0.0845 | 0.1687 | 0.0000 | 1.88 |
| 15 | 3.74 | 0.0221 | 0.0643 | 0.1286 | 0.0000 | 2.48 |
| 16 | 4.10 | 0.0220 | 0.0964 | 0.2034 | 0.0000 | 1.65 |
| 17 | 4.47 | 0.0204 | 0.0929 | 0.2043 | 0.0000 | 1.71 |
| 18 | 4.82 | 0.0127 | 0.0565 | 0.1240 | 0.0000 | 2.82 |
| 19 | 4.95 | 0.0150 | 0.0742 | 0.1608 | 0.0001 | 2.14 |
| 20 | 5.29 | 0.0189 | 0.0848 | 0.1819 | 0.0000 | 1.88 |
| 21 | 5.30 | 0.0246 | 0.1013 | 0.2150 | 0.0001 | 1.57 |
| 22 | 5.73 | 0.0134 | 0.0632 | 0.1360 | 0.0000 | 2.52 |
| 23 | 6.19 | 0.0188 | 0.0765 | 0.1616 | 0.0003 | 2.07 |
| 24 | 6.44 | 0.0129 | 0.0527 | 0.1142 | 0.0000 | 3.02 |
| 25 | 6.59 | 0.0224 | 0.0921 | 0.1954 | 0.0007 | 1.71 |
| 26 | 6.93 | 0.0198 | 0.0727 | 0.1581 | 0.0001 | 2.19 |
| 27 | 7.15 | 0.0232 | 0.0877 | 0.1859 | 0.0001 | 1.81 |
| 28 | 7.20 | 0.0177 | 0.0737 | 0.1593 | 0.0001 | 2.16 |
| 29 | 8.03 | 0.0500 | 0.1683 | 0.3459 | 0.0006 | 0.942 |
| 30 | 8.12 | 0.0247 | 0.1056 | 0.2311 | 0.0005 | 1.50 |
| 31 | 8.24 | 0.0328 | 0.0977 | 0.1987 | 0.0008 | 1.62 |
| 32 | 8.53 | 0.0378 | 0.1208 | 0.2510 | 0.0005 | 1.31 |
| 33 | 8.59 | 0.0388 | 0.1283 | 0.2651 | 0.0010 | 1.23 |
| 34 | 9.39 | 0.0341 | 0.0925 | 0.1873 | 0.0011 | 1.70 |
| 35 | 9.52 | 0.0428 | 0.1371 | 0.2849 | 0.0006 | 1.16 |
| 36 | 10.30 | 0.0932 | 0.2712 | 0.5992 | 0.0008 | 0.585 |
| 37 | 10.37 | 0.0350 | 0.1048 | 0.2160 | 0.0006 | 1.51 |
| 38 | 10.59 | 0.0393 | 0.1089 | 0.2232 | 0.0016 | 1.44 |
| 39 | 10.61 | 0.0586 | 0.1919 | 0.3986 | 0.0006 | 0.827 |
| 40 | 11.15 | 0.0887 | 0.2485 | 0.5188 | 0.0038 | 0.631 |
| 41 | 11.63 | 0.0875 | 0.2353 | 0.4955 | 0.0013 | 0.673 |
| 42 | 12.44 | 0.0713 | 0.1672 | 0.3352 | 0.0082 | 0.907 |
| 43 | 13.15 | 0.1649 | 0.4831 | 0.9886 | 0.0034 | 0.327 |
| 44 | 14.03 | 0.1668 | 0.5575 | 1.1809 | 0.0024 | 0.284 |
| 45 | 15.12 | 0.1540 | 0.3909 | 0.8113 | 0.0030 | 0.404 |
| 46 | 15.37 | 0.1771 | 0.3757 | 0.7268 | 0.0038 | 0.419 |
| 47 | 15.39 | 0.1504 | 0.3144 | 0.6104 | 0.0022 | 0.503 |
| 48 | 15.94 | 0.1923 | 0.4112 | 0.7953 | 0.0199 | 0.369 |
| 49 | 18.25 | 0.1313 | 0.4232 | 0.9108 | 0.0000 | 0.376 |
| 50 | 19.83 | 0.1047 | 0.2031 | 0.3848 | 0.0105 | 0.745 |
| 51 | 20.06 | 0.0807 | 0.2033 | 0.4105 | 0.0033 | 0.770 |
| 52 | 20.76 | 0.1249 | 0.2407 | 0.4560 | 0.0024 | 0.655 |
| 53 | 22.00 | 0.1301 | 0.2316 | 0.4244 | 0.0015 | 0.683 |
| 54 | 24.11 | 0.1306 | 0.3022 | 0.6008 | 0.0046 | 0.519 |
| 55 | 25.14 | 0.1644 | 0.2332 | 0.3970 | 0.0265 | 0.613 |
| 56 | 25.22 | 0.1297 | 0.1880 | 0.3224 | 0.0000 | 0.846 |
| 57 | 26.04 | 0.1896 | 0.2648 | 0.4439 | 0.0207 | 0.557 |
| 58 | 26.12 | 0.1246 | 0.1709 | 0.2854 | 0.0431 | 0.744 |
| 59 | 28.88 | 0.0518 | 0.0868 | 0.1519 | 0.0248 | 1.43 |
| 60 | 29.89 | 0.3567 | 0.5248 | 0.8794 | 0.0048 | 0.301 |

Over the whole mesh at 300 K, with the branches numbered by frequency and the means weighted by heat capacity:

| Branch | Mean THz | Heat capacity (kJ/(m³ K)) | Mean speed (km/s) | Mean width (THz) | Particle conductivity (mW/(m K)) |
| --- | --- | --- | --- | --- | --- |
| 1 | 1.32 | 51.9 | 1.243 | 0.0168 | 803.7 |
| 2 | 1.49 | 51.8 | 1.322 | 0.0121 | 1041.3 |
| 3 | 1.77 | 51.7 | 0.958 | 0.0135 | 736.0 |
| 4 | 1.93 | 51.8 | 0.677 | 0.0134 | 147.5 |
| 5 | 2.08 | 51.7 | 0.751 | 0.0149 | 172.9 |
| 6 | 2.19 | 51.6 | 0.814 | 0.0140 | 179.7 |
| 7 | 2.34 | 51.6 | 0.641 | 0.0140 | 141.1 |
| 8 | 2.46 | 51.5 | 0.687 | 0.0131 | 128.6 |
| 9 | 2.63 | 51.4 | 0.773 | 0.0144 | 161.7 |
| 10 | 2.78 | 51.3 | 0.688 | 0.0176 | 99.0 |
| 11 | 2.93 | 51.2 | 0.645 | 0.0218 | 72.2 |
| 12 | 3.10 | 51.1 | 0.819 | 0.0254 | 114.2 |
| 13 | 3.42 | 50.9 | 0.990 | 0.0401 | 91.4 |
| 14 | 3.53 | 50.8 | 0.813 | 0.0505 | 49.7 |
| 15 | 3.66 | 50.7 | 0.826 | 0.0513 | 54.1 |
| 16 | 4.39 | 50.1 | 0.816 | 0.0685 | 30.4 |
| 17 | 4.68 | 49.8 | 1.023 | 0.0702 | 50.5 |
| 18 | 4.93 | 49.6 | 0.825 | 0.0720 | 32.4 |
| 19 | 5.25 | 49.2 | 1.058 | 0.0698 | 57.5 |
| 20 | 5.43 | 49.0 | 0.914 | 0.0758 | 35.7 |
| 21 | 5.65 | 48.8 | 0.851 | 0.0731 | 32.3 |
| 22 | 5.91 | 48.5 | 0.986 | 0.0741 | 39.7 |
| 23 | 6.18 | 48.1 | 1.031 | 0.0788 | 39.4 |
| 24 | 6.59 | 47.6 | 0.569 | 0.0740 | 13.2 |
| 25 | 6.72 | 47.4 | 0.650 | 0.0777 | 17.8 |
| 26 | 6.93 | 47.2 | 0.621 | 0.0799 | 17.1 |
| 27 | 7.12 | 46.9 | 0.663 | 0.0863 | 16.8 |
| 28 | 7.34 | 46.6 | 0.656 | 0.0958 | 14.0 |
| 29 | 7.65 | 46.1 | 0.832 | 0.0926 | 21.9 |
| 30 | 7.96 | 45.7 | 0.860 | 0.1247 | 18.7 |
| 31 | 8.17 | 45.3 | 1.126 | 0.1125 | 32.2 |
| 32 | 8.50 | 44.8 | 0.837 | 0.1077 | 18.4 |
| 33 | 8.79 | 44.4 | 1.205 | 0.1129 | 40.1 |
| 34 | 9.11 | 43.8 | 1.052 | 0.1075 | 29.1 |
| 35 | 9.57 | 43.1 | 0.838 | 0.1244 | 16.2 |
| 36 | 10.01 | 42.3 | 0.989 | 0.1408 | 19.3 |
| 37 | 10.28 | 41.8 | 0.947 | 0.1578 | 15.8 |
| 38 | 10.58 | 41.3 | 0.938 | 0.1654 | 15.3 |
| 39 | 10.95 | 40.7 | 0.651 | 0.2126 | 6.9 |
| 40 | 11.17 | 40.3 | 0.753 | 0.1985 | 7.9 |
| 41 | 11.49 | 39.7 | 0.602 | 0.2415 | 4.0 |
| 42 | 12.42 | 37.9 | 0.628 | 0.1852 | 5.9 |
| 43 | 13.25 | 36.4 | 0.751 | 0.4233 | 3.0 |
| 44 | 14.00 | 34.9 | 0.755 | 0.3857 | 4.2 |
| 45 | 14.60 | 33.8 | 0.601 | 0.3284 | 3.7 |
| 46 | 15.11 | 32.8 | 0.663 | 0.3361 | 2.8 |
| 47 | 15.55 | 31.9 | 0.679 | 0.3149 | 4.3 |
| 48 | 15.94 | 31.2 | 0.365 | 0.5057 | 1.0 |
| 49 | 19.38 | 24.7 | 1.757 | 0.3322 | 24.2 |
| 50 | 19.89 | 23.9 | 0.363 | 0.2678 | 1.0 |
| 51 | 20.45 | 22.9 | 1.151 | 0.2185 | 14.0 |
| 52 | 21.17 | 21.7 | 0.698 | 0.3044 | 2.7 |
| 53 | 22.84 | 19.0 | 2.050 | 0.3890 | 13.3 |
| 54 | 24.40 | 16.7 | 1.187 | 0.3672 | 4.6 |
| 55 | 25.09 | 15.7 | 0.379 | 0.2690 | 0.6 |
| 56 | 25.56 | 15.1 | 0.958 | 0.3468 | 4.4 |
| 57 | 26.18 | 14.3 | 0.293 | 0.2488 | 0.3 |
| 58 | 26.42 | 14.0 | 1.291 | 0.1894 | 20.7 |
| 59 | 28.92 | 11.1 | 0.659 | 0.1864 | 1.6 |
| 60 | 29.59 | 10.5 | 0.876 | 0.3850 | 1.3 |

The heat capacity comes to 2.41 MJ/(m³ K), and the last column to 4.75 W/(m K). The mean mode moves at 0.85 km/s and has a width of 0.12 THz, against a mean spacing between branches of 30.34/60 = 0.51 THz. Weighted by the particle conductivity, the median speed is 1.79 km/s, the median lifetime 16 ps and the median mean free path 26 nm.

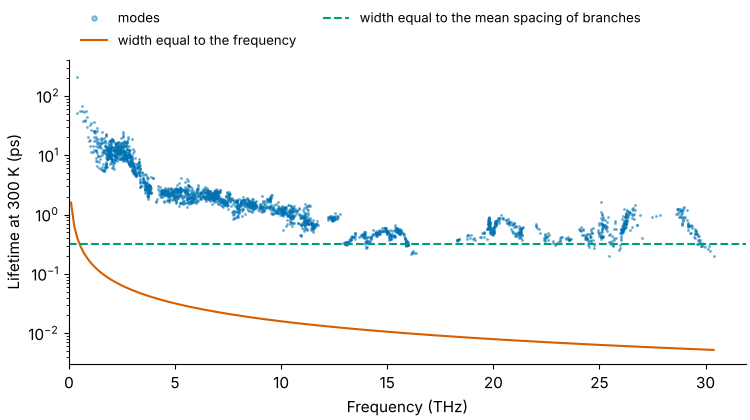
The lifetimes at 300 K of 2,500 modes of F2, picked at random from the mesh's distinct wave vectors. Modes below the dashed line overlap their neighbours, as do some above it where branches crowd. Below the solid line a mode would hardly oscillate, and none of those drawn lies there.

### The conductivity

Conductivities are in W/(m K). x, y and z are the Cartesian axes in which the conventional cell's unit vectors are a = (1.000, 0.000, 0.000), b = (0.000, 1.000, 0.000), c = (−0.222, 0.000, 0.975).

| T (K) | xx | yy | zz | yz | xz | xy | Mean as particles | Mean between branches | Mean in total | Width ÷ frequency, capped at 100%, mean by heat capacity |
| --- | --- | --- | --- | --- | --- | --- | --- | --- | --- | --- |
| 50 | 62.723 | 43.381 | 29.470 | 0.000 | 6.499 | 0.000 | 45.177 | 0.014 | 45.191 | 0.1% |
| 100 | 21.738 | 17.995 | 11.236 | 0.000 | 1.861 | 0.000 | 16.919 | 0.070 | 16.990 | 0.3% |
| 150 | 12.780 | 11.391 | 6.904 | 0.000 | 0.999 | 0.000 | 10.226 | 0.132 | 10.359 | 0.5% |
| 200 | 9.122 | 8.442 | 5.027 | 0.000 | 0.672 | 0.000 | 7.344 | 0.186 | 7.530 | 0.8% |
| 300 | 5.983 | 5.735 | 3.338 | 0.000 | 0.408 | 0.000 | 4.749 | 0.269 | 5.019 | 1.3% |
| 400 | 4.589 | 4.456 | 2.560 | 0.000 | 0.298 | 0.000 | 3.537 | 0.331 | 3.868 | 1.8% |
| 500 | 3.798 | 3.701 | 2.112 | 0.000 | 0.239 | 0.000 | 2.827 | 0.377 | 3.204 | 2.3% |
| 600 | 3.286 | 3.201 | 1.821 | 0.000 | 0.203 | 0.000 | 2.356 | 0.413 | 2.769 | 2.7% |
| 750 | 2.786 | 2.702 | 1.536 | 0.000 | 0.169 | 0.000 | 1.886 | 0.455 | 2.341 | 3.4% |
| 900 | 2.459 | 2.370 | 1.350 | 0.000 | 0.148 | 0.000 | 1.573 | 0.486 | 2.060 | 4.1% |

At 300 K the principal values are 3.28, 5.74 and 6.04, and the terms between branches give 5% of the mean. From 300 to 600 K the mean goes as T to the power −0.86, where particles with a classical heat capacity would give −1. The value at 50 K hangs on few modes, and is the least sure.

With the heat capacity C, the mean conductivity gives the diffusivity κ/C, which sets how fast a change of temperature spreads, and the effusivity √(κC), which sets how much heat a surface takes up.

| T (K) | κ (W/(m K)) | C (MJ/(m³ K)) | Diffusivity (mm²/s) | Effusivity (W √s/(m² K)) |
| --- | --- | --- | --- | --- |
| 100 | 17.0 | 1.23 | 13.9 | 4560 |
| 300 | 5.02 | 2.41 | 2.08 | 3480 |
| 600 | 2.77 | 2.88 | 0.962 | 2820 |

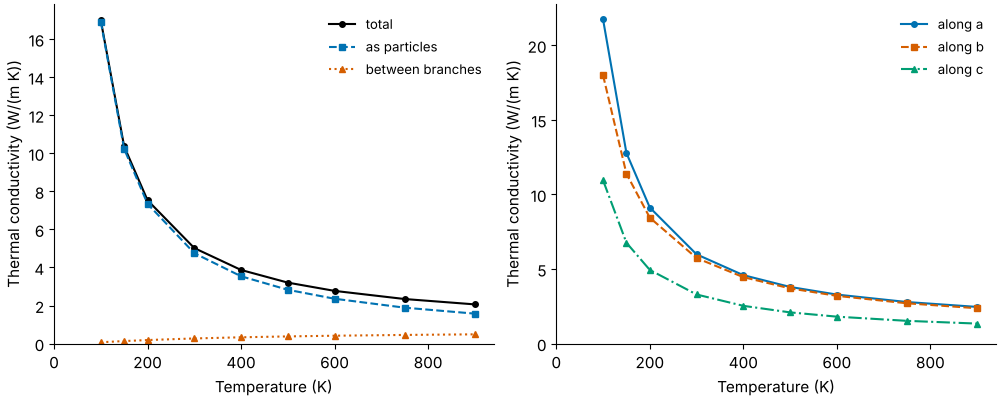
The lattice's thermal conductivity of F2, from the first run (on a mesh, with Lorentzian lines), as the mean over directions with its two parts (left), and in total along the conventional cell's axes (right).

### Which phonons carry it

| Frequency (THz) | Particle conductivity at 300 K (mW/(m K)) |
| --- | --- |
| 0.00 to 1.52 | 2230.5 |
| 1.52 to 3.04 | 1480.2 |
| 3.04 to 4.57 | 320.3 |
| 4.57 to 6.09 | 246.4 |
| 6.09 to 7.61 | 121.0 |
| 7.61 to 9.13 | 134.8 |
| 9.13 to 10.65 | 79.5 |
| 10.65 to 12.18 | 22.9 |
| 12.18 to 13.70 | 9.0 |
| 13.70 to 15.22 | 10.4 |
| 15.22 to 16.74 | 5.7 |
| 16.74 to 18.26 | 0.0 |
| 18.26 to 19.79 | 23.9 |
| 19.79 to 21.31 | 17.7 |
| 21.31 to 22.83 | 5.1 |
| 22.83 to 24.35 | 10.9 |
| 24.35 to 25.87 | 6.7 |
| 25.87 to 27.40 | 19.2 |
| 27.40 to 28.92 | 3.1 |
| 28.92 to 30.44 | 2.0 |

| Mean free path up to (nm) | Share of the particle conductivity |
| --- | --- |
| 0.48 | 0.4% |
| 0.96 | 1.7% |
| 1.9 | 6.7% |
| 3.9 | 15.8% |
| 7.7 | 24.7% |
| 15 | 39.5% |
| 31 | 54.0% |
| 62 | 65.9% |
| 124 | 79.8% |
| 247 | 91.2% |

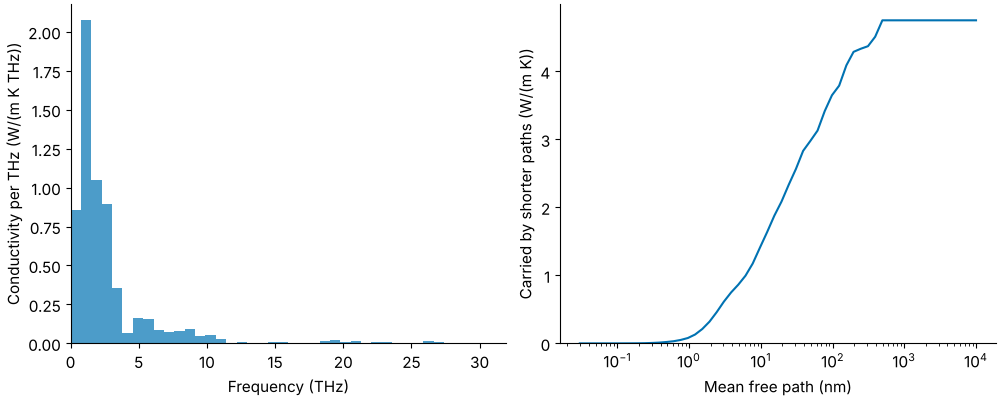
Which phonons of F2 carry the particle part of the conductivity at 300 K, by frequency (left) and accumulated over mean free path (right). Half of it comes from under 1.6 THz, and half from paths shorter than 26 nm.

Walls a distance L apart add a rate of about v/L to each mode. This is the mean conductivity with them, taking the terms between branches as unchanged, beside that of an isotopically pure crystal.

| T (K) | Large crystal | L = 10 nm | L = 30 nm | L = 100 nm | L = 1,000 nm | No isotopes |
| --- | --- | --- | --- | --- | --- | --- |
| 100 | 17.0 | 2.19 | 4.26 | 7.43 | 13.6 | 17.0 |
| 300 | 5.02 | 1.94 | 2.77 | 3.66 | 4.73 | 5.02 |
| 600 | 2.77 | 1.56 | 1.96 | 2.34 | 2.70 | 2.77 |

### Convergence

At 300 K, as means over directions in W/(m K):

| Run | Wave vectors | Range of the constants (Å) | As particles | Between branches | Total |
| --- | --- | --- | --- | --- | --- |
| Main | 432 | 5.21 | 4.749 | 0.269 | 5.019 |
| Coarser mesh | 144 | 5.21 | 4.090 | 0.290 | 4.380 |
| Coarser mesh and shorter range | 144 | 4.29 | 3.514 | 0.303 | 3.817 |

The bar below also uses the test against r²SCAN+rVV10 that was made for the thermal expansion, in which the potential's harmonic forces were 0.99 times DFT's, and its anharmonic ones 1.00 times.

The runs' differences give an error bar on the mean at 300 K. Where the finer mesh gives more, what a mesh misses is taken to go as its spacing. The particle part goes as the harmonic constants to the power 3.5, over the square of the cubic ones, and the coherence roughly as the root of the harmonic ones. Scaling each set to match DFT's forces gives the last two rows.

| Source | Arithmetic | Change (W/(m K)) |
| --- | --- | --- |
| Mesh, carried on to an endless one | (5.019 − 4.380)/(∛(432/144) − 1) | 1.445 |
| Range of the constants | 3.817 − 4.380 | −0.563 |
| The potential against DFT, in the particle part | 4.749 × (1.00²/0.99^3.5 − 1) | 0.170 |
| The potential against DFT, in the coherence | 0.269 × (1/√0.99 − 1) | 0.001 |

The root of the sum of their squares is 1.560 W/(m K).

A finite mesh misses the longest sound waves, and relaxation times treat collisions that keep the crystal momentum as if they resisted the flow. Both tend to make the value too low, and leaving out four-phonon scattering and defects makes it too high.

## The polymorph's values

At 300 K the mean is 5.0 ± 1.6 W/(m K). That bar is the mean's alone, and covers the mesh and the range of the third-order constants, and the potential's difference from DFT. It doesn't cover the harmonic supercell's size, four-phonon scattering, the shift of frequencies with temperature or defects, which may matter more.

At 300 K F2 conducts 5.98, 5.74 and 3.29 W/(m K) along its conventional axes a, b and c. Half of its particle part comes from mean free paths under 26 nm, and grains of 30 nm would bring the mean down to 2.77 W/(m K).

In F2 a coarser mesh changes the value at 300 K by −13%, so it isn't converged to better than that. No separate long-range electric term is added to the phonons, so the splitting of longitudinal from transverse optical modes is missing at Γ and rough near it. The values are for a perfect crystal, and assume that the phase survives at each temperature.




Further known sources of error: the mesh of k-points or wave vectors.